# Permittivity and Born charges: Cs5NaSb2O8, polymorph F1

The nominal charges in Cs5NaSb2O8 are Cs +1, Na +1, Sb +5 and O -2.

The state of this polymorph that was run is F1-4.

## The electrons' response

A steady field polarises the electrons while the nuclei stay where they are. Density-functional perturbation theory gives that response, local fields included, here in r²SCAN in our DFT code, starting from a mesh of 2×2×2 k-points. The cell is the one that was relaxed for the vibrations, in r²SCAN+rVV10, and the axes are its Cartesian ones. The gap in this run is 3.63 eV.

It printed the following, with the sites numbered from 0 in the order O1, O2, O3, O4, O5, O6, O7, O8, O9, O10, O11, O12, O13, O14, O15, O16, Na1, Na2, Sb1, Sb2, Sb3, Sb4, Cs1, Cs2, Cs3, Cs4, Cs5, Cs6, Cs7, Cs8, Cs9, Cs10.

```
  ε∞ (high-frequency dielectric tensor):
        2.911219     0.000020    -0.000305
        0.000020     2.911249    -0.000305
       -0.000305    -0.000305     2.929823
  Born effective charges Z* (e; rows j = field, columns β = displacement):
    site 0:
        -1.58002    0.04095   -0.24207
         0.04289   -1.58841    0.24952
        -0.28588    0.29058   -2.00159
    site 1:
        -1.58002    0.04095   -0.24207
         0.04289   -1.58841    0.24952
        -0.28588    0.29058   -2.00159
    site 2:
        -1.59367   -0.05258    0.24684
        -0.05172   -1.59512    0.25052
         0.28961    0.29429   -1.98577
    site 3:
        -1.59367   -0.05258    0.24684
        -0.05172   -1.59512    0.25052
         0.28961    0.29429   -1.98577
    site 4:
        -1.59118    0.04341    0.24789
         0.04153   -1.58204   -0.23968
         0.28983   -0.28415   -2.00441
    site 5:
        -1.50189   -0.21370   -0.00482
        -0.19998   -2.21653   -0.00744
        -0.00446   -0.00564   -1.52544
    site 6:
        -1.57706   -0.03140   -0.24200
        -0.03246   -1.57624   -0.23948
        -0.28439   -0.28109   -2.01872
    site 7:
        -1.50303    0.21463    0.00110
         0.20133   -2.21607   -0.01168
         0.00073   -0.01321   -1.52541
    site 8:
        -1.59118    0.04341    0.24789
         0.04153   -1.58204   -0.23968
         0.28983   -0.28415   -2.00441
    site 9:
        -1.50189   -0.21370   -0.00482
        -0.19998   -2.21653   -0.00744
        -0.00446   -0.00564   -1.52544
    site 10:
        -1.57706   -0.03140   -0.24200
        -0.03246   -1.57624   -0.23948
        -0.28439   -0.28109   -2.01872
    site 11:
        -1.50303    0.21463    0.00110
         0.20133   -2.21607   -0.01168
         0.00073   -0.01321   -1.52541
    site 12:
        -2.21577   -0.20105   -0.00466
        -0.21457   -1.50305   -0.00021
        -0.00431   -0.00098   -1.52532
    site 13:
        -2.21577   -0.20105   -0.00466
        -0.21457   -1.50305   -0.00021
        -0.00431   -0.00098   -1.52532
    site 14:
        -2.21636    0.20005   -0.00334
         0.21313   -1.50183    0.00355
        -0.00551    0.00355   -1.52557
    site 15:
        -2.21636    0.20005   -0.00334
         0.21313   -1.50183    0.00355
        -0.00551    0.00355   -1.52557
    site 16:
         1.22694    0.00000   -0.00251
        -0.00008    1.22686    0.00087
         0.00116    0.00233    1.07208
    site 17:
         1.22694    0.00000   -0.00251
        -0.00008    1.22686    0.00087
         0.00116    0.00233    1.07208
    site 18:
         3.00976   -0.05568   -0.00548
        -0.05553    3.00924   -0.00123
        -0.00384   -0.00011    2.98825
    site 19:
         3.00976   -0.05568   -0.00548
        -0.05553    3.00924   -0.00123
        -0.00384   -0.00011    2.98825
    site 20:
         3.00949    0.05537   -0.00278
         0.05521    3.01007    0.00093
        -0.00165    0.00162    2.98816
    site 21:
         3.00949    0.05537   -0.00278
         0.05521    3.01007    0.00093
        -0.00165    0.00162    2.98816
    site 22:
         1.36752    0.00019    0.00046
         0.00017    1.12351   -0.00360
         0.00135   -0.00478    1.40600
    site 23:
         1.36752    0.00019    0.00046
         0.00017    1.12351   -0.00360
         0.00135   -0.00478    1.40600
    site 24:
         1.44792    0.02601    0.00436
         0.02613    1.44803    0.00263
         0.00410    0.00239    1.36500
    site 25:
         1.44792    0.02601    0.00436
         0.02613    1.44803    0.00263
         0.00410    0.00239    1.36500
    site 26:
         1.44780   -0.02602    0.00270
        -0.02590    1.44783    0.00088
         0.00248    0.00020    1.36464
    site 27:
         1.44780   -0.02602    0.00270
        -0.02590    1.44783    0.00088
         0.00248    0.00020    1.36464
    site 28:
         1.12356   -0.00013    0.00046
        -0.00039    1.36786   -0.00262
        -0.00236   -0.00191    1.40623
    site 29:
         1.14598   -0.00004    0.00385
         0.00025    1.14591   -0.00295
         0.00314   -0.00308    1.52188
    site 30:
         1.12356   -0.00013    0.00046
        -0.00039    1.36786   -0.00262
        -0.00236   -0.00191    1.40623
    site 31:
         1.14598   -0.00004    0.00385
         0.00025    1.14591   -0.00295
         0.00314   -0.00308    1.52188
  Z* charge neutrality: 1.425e-2 e pre-enforcement
  solved inside a basis spanned on kpoints, on 4×4×4 k-points, taken by the longest dipole's decay: ε∞ is read to err by 1.8e-2, Z* by 9.6e-2 e
```

From the change between its meshes, our DFT code puts the error of ε∞ at 0.018 and that of the charges at 0.096 e.

The principal values of the electronic permittivity ε∞ are 2.911, 2.911 and 2.930, with a mean of 2.917. Their square roots, 1.706, 1.706 and 1.712, are the refractive indices well below the gap and above the vibrations.

The log of the vibrations tells of the occupations.

## Born charges

A Born charge Z*(αβ) is the dipole along α that appears for each Å that the atom moves along β, which is also the force along β in a field along α. The charges have to sum to zero over the cell. Our DFT code's raw ones missed that by 0.014 e, which it took off itself. The printed tensors come to the following in e, for one atom of each site:

| Site | Atoms | Mean | Principal values of the symmetric part |
| --- | --- | --- | --- |
| O1 | 2 | -1.723 | -2.24 -1.54 -1.39 |
| O3 | 2 | -1.725 | -2.23 -1.54 -1.40 |
| O5 | 2 | -1.726 | -2.24 -1.54 -1.40 |
| O6 | 2 | -1.748 | -2.27 -1.53 -1.45 |
| O7 | 2 | -1.724 | -2.24 -1.54 -1.39 |
| O8 | 2 | -1.748 | -2.27 -1.53 -1.45 |
| O13 | 2 | -1.748 | -2.27 -1.53 -1.45 |
| O15 | 2 | -1.748 | -2.27 -1.53 -1.45 |
| Na1 | 2 | 1.175 | 1.07 1.23 1.23 |
| Sb1 | 2 | 3.002 | 2.95 2.99 3.07 |
| Sb3 | 2 | 3.003 | 2.95 2.99 3.07 |
| Cs1 | 2 | 1.299 | 1.12 1.37 1.41 |
| Cs3 | 2 | 1.420 | 1.36 1.42 1.47 |
| Cs5 | 2 | 1.420 | 1.36 1.42 1.47 |
| Cs7 | 2 | 1.299 | 1.12 1.37 1.41 |
| Cs8 | 2 | 1.271 | 1.15 1.15 1.52 |

The mean Born charges are -1.74 on O (nominally -2), +1.18 on Na (nominally +1), +3.00 on Sb (nominally +5) and +1.34 on Cs (nominally +1). A Born charge differs from the ion's own charge because electrons shift along the bonds as their lengths change. The nominal charges are only those assumed for the formula, and needn't be the ions' own.

## The lattice's part

In a slow field the ions move too, along the modes that were calculated for the vibrations at Γ. A mode with the mass-weighted eigenvector e has the dipole p(α) = Σ Z*(αβ) e(β)/√m, summed over the atoms, and adds 4π(e²/4πε₀) p(α) p(β)/(V ω²) to the permittivity, where e²/4πε₀ = 14.400 eV Å.

For the mode that adds most, at 67 cm⁻¹ (Au), |p|² is 0.17133 e²/amu, ω² is 0.01663 eV/Å²/amu and V is 713.27 Å³. So it adds 4π × 14.400 × 0.17133/(713.27 × 0.01663) = 2.614 to the trace, or 0.871 to the mean. All the real modes that carry a dipole follow.

| cm⁻¹ | Symmetry | Dipole p (e/√amu) | Δε xx | yy | zz | yz | xz | xy | Mean |
| --- | --- | --- | --- | --- | --- | --- | --- | --- | --- |
| 47.2 | Au | 0.0014 0.0019 -0.1163 | 0.000 | 0.000 | 0.419 | -0.007 | -0.005 | 0.000 | 0.140 |
| 48.3 | Au | -0.0285 0.0154 0.0022 | 0.024 | 0.007 | 0.000 | 0.001 | -0.002 | -0.013 | 0.010 |
| 48.4 | Au | 0.0147 0.0265 -0.0024 | 0.006 | 0.021 | 0.000 | -0.002 | -0.001 | 0.011 | 0.009 |
| 50.7 | Au | -0.0074 0.0033 0.0002 | 0.001 | 0.000 | 0.000 | 0.000 | 0.000 | -0.001 | 0.001 |
| 56.7 | Au | -0.0179 -0.0332 0.0010 | 0.007 | 0.024 | 0.000 | -0.001 | 0.000 | 0.013 | 0.010 |
| 58.0 | Au | 0.1146 -0.0578 -0.0043 | 0.269 | 0.069 | 0.000 | 0.005 | -0.010 | -0.136 | 0.113 |
| 58.2 | Au | -0.0551 -0.1104 0.0048 | 0.062 | 0.248 | 0.000 | -0.011 | -0.005 | 0.124 | 0.104 |
| 67.2 | Au | 0.0018 -0.0027 0.4139 | 0.000 | 0.000 | 2.614 | -0.017 | 0.011 | 0.000 | 0.871 |
| 67.9 | Au | -0.0023 0.0047 0.0045 | 0.000 | 0.000 | 0.000 | 0.000 | 0.000 | 0.000 | 0.000 |
| 67.9 | Au | -0.0047 -0.0006 -0.0750 | 0.000 | 0.000 | 0.084 | 0.001 | 0.005 | 0.000 | 0.028 |
| 72.6 | Au | -0.1634 -0.2629 -0.0024 | 0.350 | 0.905 | 0.000 | 0.008 | 0.005 | 0.563 | 0.418 |
| 72.6 | Au | -0.2639 0.1630 0.0011 | 0.911 | 0.348 | 0.000 | 0.002 | -0.004 | -0.563 | 0.420 |
| 74.5 | Au | 0.0182 0.0321 0.0008 | 0.004 | 0.013 | 0.000 | 0.000 | 0.000 | 0.007 | 0.006 |
| 80.7 | Au | 0.2623 0.3731 0.0090 | 0.728 | 1.473 | 0.001 | 0.035 | 0.025 | 1.036 | 0.734 |
| 80.7 | Au | 0.3735 -0.2628 0.0014 | 1.476 | 0.731 | 0.000 | -0.004 | 0.005 | -1.039 | 0.736 |
| 88.3 | Au | 0.0042 0.0065 -0.4314 | 0.000 | 0.000 | 1.646 | -0.025 | -0.016 | 0.000 | 0.549 |
| 94.2 | Au | 0.1431 0.0908 0.0208 | 0.159 | 0.064 | 0.003 | 0.015 | 0.023 | 0.101 | 0.076 |
| 94.2 | Au | -0.0916 0.1440 -0.0001 | 0.065 | 0.161 | 0.000 | 0.000 | 0.000 | -0.102 | 0.075 |
| 96.1 | Au | 0.0167 -0.0113 0.0007 | 0.002 | 0.001 | 0.000 | 0.000 | 0.000 | -0.001 | 0.001 |
| 113.1 | Au | 0.0215 0.0136 -0.2638 | 0.003 | 0.001 | 0.375 | -0.019 | -0.031 | 0.002 | 0.126 |
| 120.3 | Au | -0.2223 -0.2643 -0.0126 | 0.236 | 0.333 | 0.001 | 0.016 | 0.013 | 0.280 | 0.190 |
| 120.4 | Au | 0.2642 -0.2222 0.0032 | 0.332 | 0.235 | 0.000 | -0.003 | 0.004 | -0.280 | 0.189 |
| 124.2 | Au | 0.0095 -0.0182 0.0002 | 0.000 | 0.001 | 0.000 | 0.000 | 0.000 | -0.001 | 0.001 |
| 144.4 | Au | -0.0032 -0.0057 0.0005 | 0.000 | 0.000 | 0.000 | 0.000 | 0.000 | 0.000 | 0.000 |
| 187.4 | Au | -0.0020 -0.0062 0.6296 | 0.000 | 0.000 | 0.779 | -0.008 | -0.002 | 0.000 | 0.260 |
| 209.9 | Au | -0.1594 -0.0733 0.0044 | 0.040 | 0.008 | 0.000 | -0.001 | -0.001 | 0.018 | 0.016 |
| 209.9 | Au | -0.0727 0.1592 0.0016 | 0.008 | 0.040 | 0.000 | 0.000 | 0.000 | -0.018 | 0.016 |
| 221.7 | Au | -0.0007 0.0012 -0.0001 | 0.000 | 0.000 | 0.000 | 0.000 | 0.000 | 0.000 | 0.000 |
| 257.8 | Au | -0.4367 -0.4924 -0.0024 | 0.198 | 0.252 | 0.000 | 0.001 | 0.001 | 0.223 | 0.150 |
| 257.8 | Au | 0.4936 -0.4381 -0.0030 | 0.253 | 0.199 | 0.000 | 0.001 | -0.002 | -0.224 | 0.151 |
| 269.8 | Au | 0.1130 -0.1495 0.0020 | 0.012 | 0.021 | 0.000 | 0.000 | 0.000 | -0.016 | 0.011 |
| 269.9 | Au | -0.1450 -0.1071 -0.0164 | 0.020 | 0.011 | 0.000 | 0.002 | 0.002 | 0.015 | 0.010 |
| 272.0 | Au | -0.0011 0.0015 0.0007 | 0.000 | 0.000 | 0.000 | 0.000 | 0.000 | 0.000 | 0.000 |
| 280.4 | Au | -0.6538 -0.4787 -0.3876 | 0.375 | 0.201 | 0.132 | 0.163 | 0.222 | 0.275 | 0.236 |
| 280.8 | Au | -0.5060 0.7176 -0.0414 | 0.224 | 0.451 | 0.001 | -0.026 | 0.018 | -0.318 | 0.225 |
| 282.2 | Au | -0.3015 -0.1733 0.9064 | 0.079 | 0.026 | 0.712 | -0.136 | -0.237 | 0.045 | 0.272 |
| 330.1 | Au | -0.0042 -0.0074 -0.0001 | 0.000 | 0.000 | 0.000 | 0.000 | 0.000 | 0.000 | 0.000 |
| 714.9 | Au | 0.2743 -0.0751 -0.0559 | 0.010 | 0.001 | 0.000 | 0.001 | -0.002 | -0.003 | 0.004 |
| 714.9 | Au | -0.0590 -0.2722 0.0494 | 0.000 | 0.010 | 0.000 | -0.002 | 0.000 | 0.002 | 0.004 |
| 719.2 | Au | -0.0624 -0.0266 -1.4034 | 0.001 | 0.000 | 0.263 | 0.005 | 0.012 | 0.000 | 0.088 |
| 721.7 | Au | 0.5605 1.1586 -0.0410 | 0.042 | 0.178 | 0.000 | -0.006 | -0.003 | 0.086 | 0.073 |
| 721.7 | Au | 1.1566 -0.5584 -0.0377 | 0.177 | 0.041 | 0.000 | 0.003 | -0.006 | -0.086 | 0.073 |
| 741.4 | Au | -0.2900 -0.3095 0.0142 | 0.011 | 0.012 | 0.000 | -0.001 | -0.001 | 0.011 | 0.008 |
| 741.6 | Au | 0.3109 -0.2912 -0.0069 | 0.012 | 0.011 | 0.000 | 0.000 | 0.000 | -0.011 | 0.008 |
| 753.5 | Au | -0.0136 -0.0241 -0.0038 | 0.000 | 0.000 | 0.000 | 0.000 | 0.000 | 0.000 | 0.000 |

With ε∞, the static permittivity is:

```
 9.010   0.002   0.020
 0.002   9.009  -0.008
 0.020  -0.008   9.963
```

Its principal values are 9.01, 9.01 and 9.96, with a mean of 9.33, of which the lattice gives 69%. It is the value at fixed cell shape, harmonic and at 0 K.

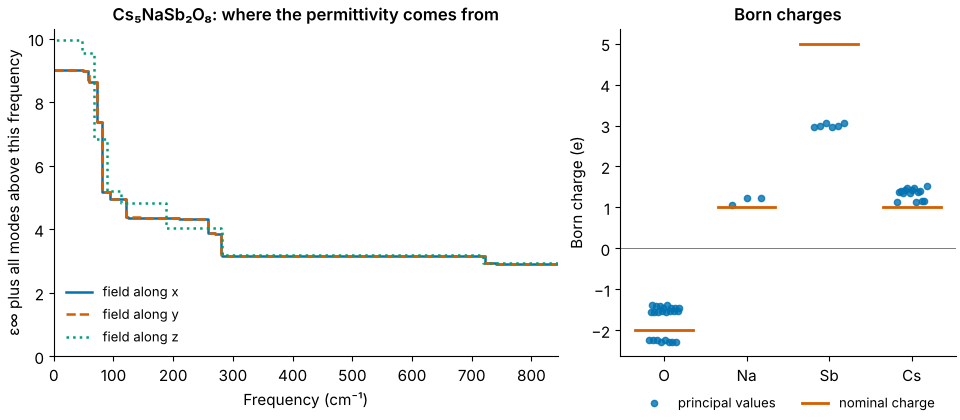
Left: the diagonal entries of the permittivity of polymorph F1 of Cs5NaSb2O8, as ε∞ plus what each real polar mode adds, summed from the highest mode down, so that they reach the static values at zero frequency. Right: the three principal values of the Born charge of each site, by element.

## Longitudinal modes

A long longitudinal wave of polarisation carries its own field, which stiffens it. For a wave along the unit vector q, the dynamical matrix gains 4π(e²/4πε₀) (q·p)(q·p)′/(V q·ε∞·q) between any two polar modes. The table has the polar modes' frequencies in cm⁻¹, in order, without that field and for waves along each axis. A row needn't be one mode throughout, since the field mixes them.

| No field | q along x | q along y | q along z |
| --- | --- | --- | --- |
| 47.2 | 47.2 | 47.2 | 47.9 |
| 48.3 | 48.4 | 48.3 | 48.3 |
| 48.4 | 48.5 | 48.5 | 48.4 |
| 50.7 | 50.7 | 50.7 | 50.7 |
| 56.7 | 56.7 | 56.7 | 56.7 |
| 58.0 | 58.1 | 58.1 | 58.0 |
| 58.2 | 58.8 | 58.8 | 58.2 |
| 67.2 | 67.2 | 67.2 | 67.9 |
| 67.9 | 67.9 | 67.9 | 67.9 |
| 67.9 | 67.9 | 67.9 | 72.6 |
| 72.6 | 72.6 | 72.6 | 72.6 |
| 72.6 | 74.4 | 74.4 | 74.5 |
| 74.5 | 74.8 | 74.8 | 74.9 |
| 80.7 | 80.7 | 80.7 | 80.7 |
| 80.7 | 88.3 | 88.3 | 80.7 |
| 88.3 | 91.6 | 91.6 | 94.2 |
| 94.2 | 94.2 | 94.2 | 94.2 |
| 94.2 | 96.1 | 96.1 | 96.1 |
| 96.1 | 101.7 | 101.8 | 101.8 |
| 113.1 | 113.1 | 113.1 | 120.2 |
| 120.3 | 120.3 | 120.3 | 120.4 |
| 120.4 | 124.2 | 124.2 | 121.5 |
| 124.2 | 132.7 | 132.7 | 124.2 |
| 144.4 | 144.4 | 144.4 | 144.4 |
| 187.4 | 187.4 | 187.4 | 204.4 |
| 209.9 | 209.9 | 209.9 | 209.9 |
| 209.9 | 210.9 | 210.9 | 209.9 |
| 221.7 | 221.7 | 221.7 | 221.7 |
| 257.8 | 257.8 | 257.8 | 257.8 |
| 257.8 | 264.0 | 264.0 | 257.8 |
| 269.8 | 269.9 | 269.9 | 269.8 |
| 269.9 | 270.5 | 270.4 | 269.9 |
| 272.0 | 272.0 | 272.0 | 272.0 |
| 280.4 | 280.6 | 280.5 | 280.7 |
| 280.8 | 282.0 | 282.1 | 280.8 |
| 282.2 | 324.5 | 324.5 | 325.1 |
| 330.1 | 330.1 | 330.1 | 330.1 |
| 714.9 | 714.9 | 714.9 | 714.9 |
| 714.9 | 715.1 | 715.2 | 714.9 |
| 719.2 | 719.2 | 719.2 | 721.7 |
| 721.7 | 721.7 | 721.7 | 721.7 |
| 721.7 | 737.9 | 737.9 | 741.4 |
| 741.4 | 741.5 | 741.5 | 741.6 |
| 741.6 | 753.5 | 753.5 | 753.5 |
| 753.5 | 758.5 | 758.5 | 753.8 |

The Lyddane–Sachs–Teller relation checks the bookkeeping: the product of the squared frequencies with the field, over that without it, has to equal ε(0)/ε∞ along q. Along x the product is 3.095, and 9.010/2.911 = 3.095. Along y the product is 3.095, and 9.009/2.911 = 3.095. Along z the product is 3.401, and 9.963/2.930 = 3.401.

Over all directions the highest polar vibration reaches 758 cm⁻¹, against 754 without the field.

## Error bars

The mean of ε∞ is 2.92 ± 0.02. Worked out again, it changes by 0.018 with ε∞ raised by the program's estimate of its error.

The mean static permittivity is 9.33 ± 0.42. Worked out again, it changes by 0.051 with every frequency raised by 0.29%, as the tests moved the first frozen mode, with its noise added in quadrature; by 0.415 with the Born charges raised by the program's estimate of their error; by 0.018 with ε∞ raised by the program's estimate of its error. In quadrature those give 0.419.

The error bars are numerical, and rounded up. They leave out the functional's own error, which is usually the larger, and all effects of temperature.

```
Our DFT code, r²SCAN, ε∞ and the Born charges: 32 atoms (P-1 at rest), 2×2×2 k-points, 500 eV, 52 s on one NVIDIA GB200 GPU
```

## Limits

The static value is harmonic, at 0 K and fixed cell shape, and leaves out any conduction by ions or electrons.
